# The vibrations of Ba5VSe4N2

The nominal charges in Ba5VSe4N2 are Ba +2, V +4, Se -2 and N -3. These are the harmonic vibrations of its low states, in a learned interatomic potential.

## S1, at 0.0 meV/atom

Harmonic phonons, in a supercell of 48 atoms: the mean frequency is 4.89 THz and the highest 24.77 THz.
At Γ, in THz: 0.00 0.00 0.00 0.84 0.96 1.04 1.11 1.11 1.46 1.49 1.62 1.70 1.72 1.81 1.82 1.97 2.05 2.08 2.08 2.10 2.24 2.27 2.35 2.43 2.47 2.62 2.64 2.64 2.70 2.84 2.86 2.94 3.20 3.21 3.24 3.27 3.42 3.48 3.51 3.58 3.65 3.69 3.83 3.88 4.18 4.19 4.27 4.29 4.32 4.35 4.43 4.60 4.67 4.68 5.10 5.66 5.95 6.04 6.24 6.88 6.98 7.79 8.42 9.96 10.55 11.31 12.22 12.96 14.31 16.76 24.28 24.77
This small supercell only interpolates most wave vectors, so imaginary modes in it are weak evidence of instability. They came out at q = (0, 0.5, 0), 0.98i THz; q = (0, 0.5, 0.5), 0.98i THz.
The zero-point energy is 30.3 meV/atom. The vibrational free energy is -37.8 meV/atom at 300 K and -378.2 at 900 K, with entropies of 4.72 and 7.91 k per atom.

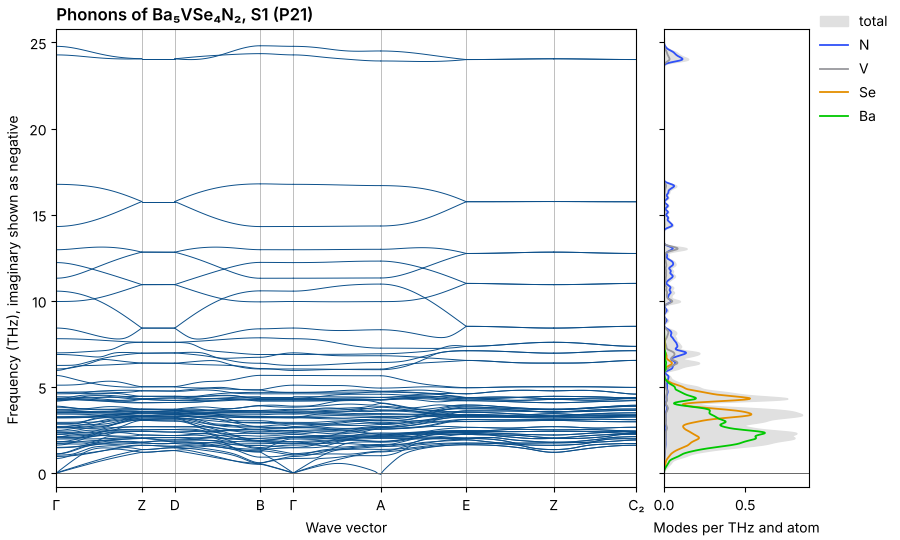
The phonon dispersion of S1, the lowest state, and its density of states by element, from finite displacements in a supercell of 768 atoms in the learned potential, with no splitting of longitudinal and transverse optical modes at Γ. No branch is imaginary by more than 0.1i THz. The search's smaller supercell had given 0.98i THz at q = (0, 0.5, 0), which this one doesn't bear out. The top tenth of the frequency range, which ends near 24.8 THz, is 77% N and 23% V by kinetic energy, and the lowest 15% of the modes are 70% Ba and 26% Se.

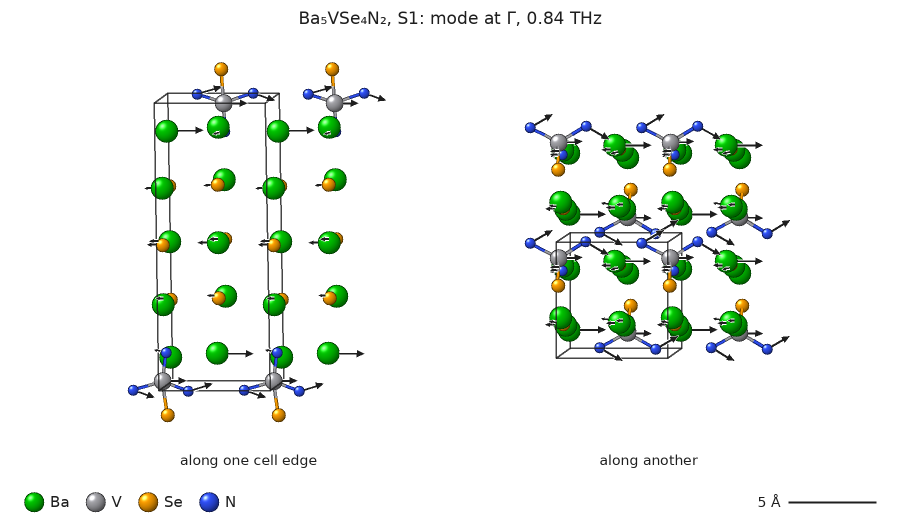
The lowest optical mode at Γ, in S1: 0.84 THz (28 cm⁻¹). By kinetic energy it is 78% Ba. The arrows give the atoms' displacements, much enlarged and seen along two edges of the cell. Those under 15% of the largest are left out.

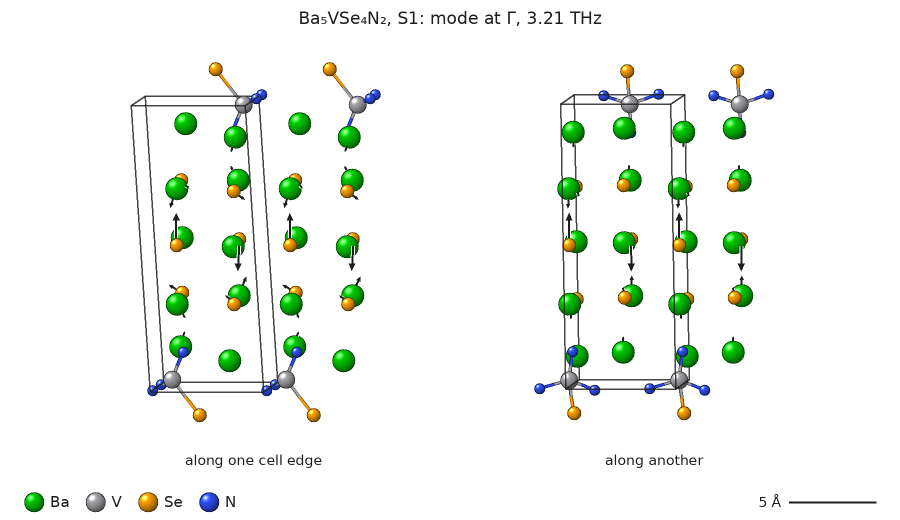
The mode at Γ in which Se carries most of the motion, in S1: 3.21 THz (107 cm⁻¹). By kinetic energy it is 74% Se and 26% Ba. The arrows give the atoms' displacements, much enlarged and seen along two edges of the cell. Those under 15% of the largest are left out.

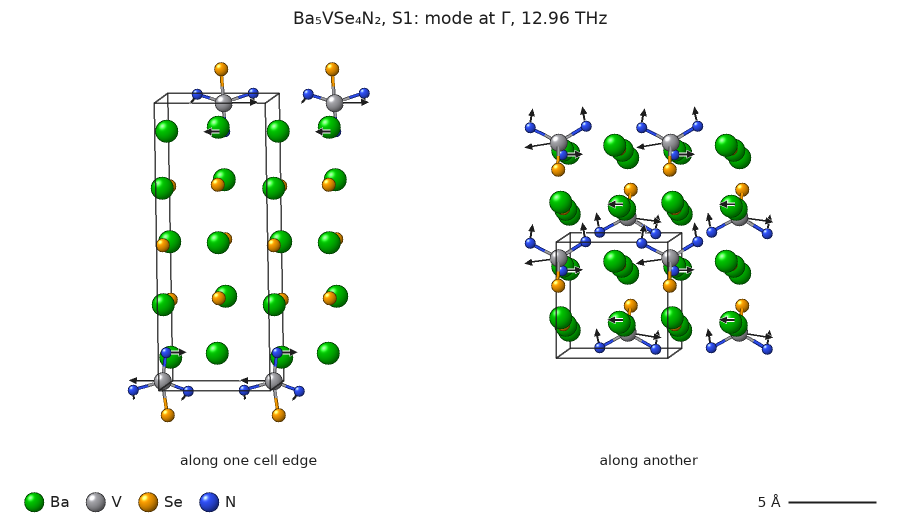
The mode at Γ in which V carries most of the motion, in S1: 12.96 THz (432 cm⁻¹). By kinetic energy it is 83% V and 16% N. The arrows give the atoms' displacements, much enlarged and seen along two edges of the cell. Those under 15% of the largest are left out.

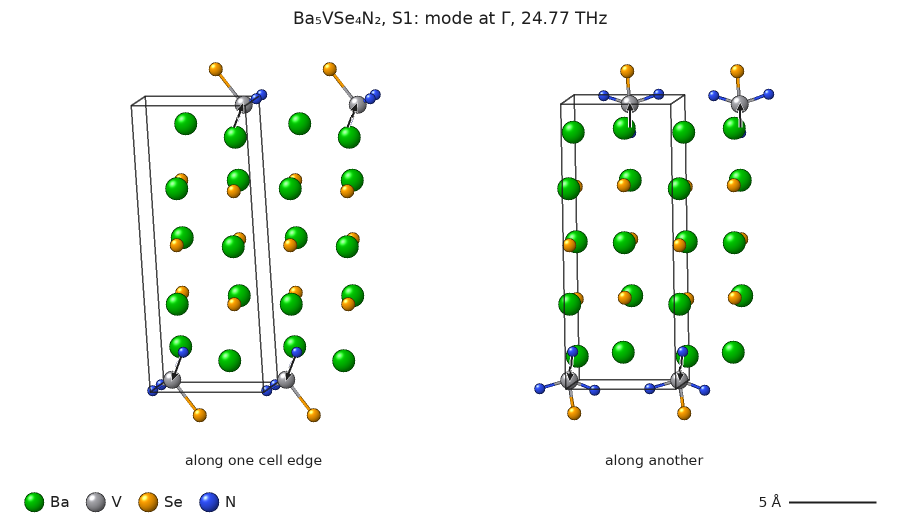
The highest mode at Γ, in S1: 24.77 THz (826 cm⁻¹). By kinetic energy it is 78% N and 22% V. The arrows give the atoms' displacements, much enlarged and seen along two edges of the cell. Those under 15% of the largest are left out.

## S2, at +3.4 meV/atom

Harmonic phonons, in a supercell of 48 atoms: the mean frequency is 4.88 THz and the highest 24.68 THz.
At Γ, in THz: 0.00 0.00 0.00 0.81 0.96 1.03 1.10 1.11 1.45 1.49 1.59 1.68 1.78 1.82 1.84 1.88 1.93 1.95 2.01 2.08 2.24 2.26 2.37 2.38 2.44 2.48 2.54 2.56 2.66 2.84 2.88 2.92 3.12 3.13 3.20 3.23 3.24 3.47 3.51 3.59 3.59 3.64 3.72 3.97 4.21 4.23 4.29 4.34 4.34 4.38 4.44 4.58 4.67 4.99 5.30 5.67 6.01 6.20 6.22 6.86 6.92 7.74 8.46 9.90 10.51 11.35 12.30 12.94 14.40 16.77 24.19 24.68
This small supercell only interpolates most wave vectors, so imaginary modes in it are weak evidence of instability. They came out at q = (0, 0.5, 0), 0.96i THz; q = (0, 0.5, 0.5), 0.96i THz.
The zero-point energy is 30.3 meV/atom. The vibrational free energy is -38.6 meV/atom at 300 K and -380.7 at 900 K, with entropies of 4.75 and 7.94 k per atom.

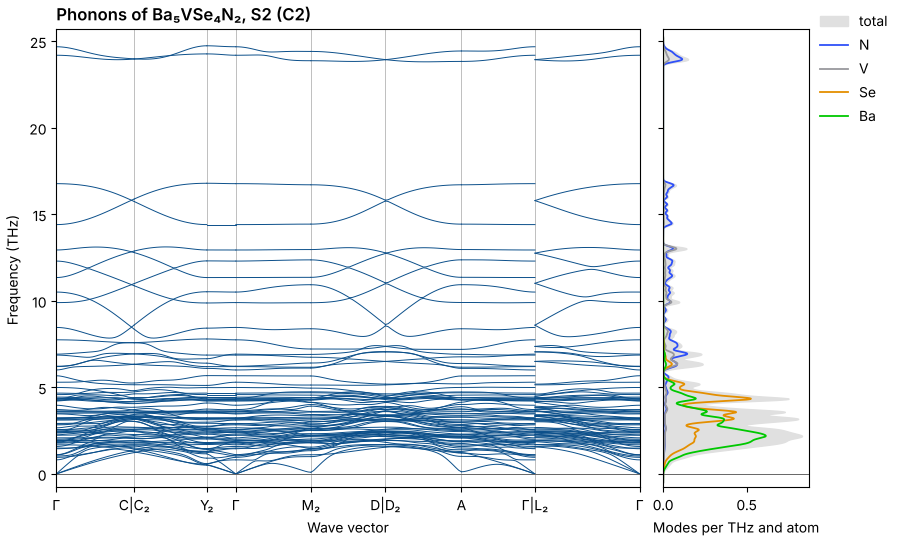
The phonon dispersion of S2, at +3.4 meV/atom, and its density of states by element, from finite displacements in a supercell of 768 atoms in the learned potential, with no splitting of longitudinal and transverse optical modes at Γ. No branch is imaginary. The search's smaller supercell had given 0.96i THz at q = (0, 0.5, 0), which this one doesn't bear out. The top tenth of the frequency range, which ends near 24.7 THz, is 77% N and 23% V by kinetic energy, and the lowest 15% of the modes are 70% Ba and 26% Se.

## S3, at +3.5 meV/atom

Harmonic phonons, in a supercell of 48 atoms: the mean frequency is 4.84 THz and the highest 24.73 THz.
At Γ, in THz: 0.63i 0.00 0.00 0.00 0.96 1.03 1.06 1.09 1.42 1.45 1.49 1.56 1.59 1.69 1.82 1.84 1.92 1.95 1.96 2.03 2.10 2.24 2.33 2.36 2.44 2.47 2.54 2.57 2.63 2.83 2.86 2.92 3.11 3.13 3.19 3.22 3.22 3.47 3.50 3.58 3.59 3.64 3.72 3.96 4.23 4.25 4.31 4.35 4.36 4.39 4.45 4.56 4.68 4.99 5.30 5.46 5.70 6.01 6.20 6.43 6.92 7.72 8.43 9.95 10.45 11.31 12.31 13.04 13.58 16.44 24.25 24.73
This small supercell only interpolates most wave vectors, so imaginary modes in it are weak evidence of instability. They came out at q = (0, 0.5, 0), 1.35i THz; q = (0, 0.5, 0.5), 1.35i THz; q = (0, 0, 0), 0.63i THz; q = (0, 0, 0.5), 0.62i THz.
The zero-point energy is 30.0 meV/atom. The vibrational free energy is -39.4 meV/atom at 300 K and -383.1 at 900 K, with entropies of 4.78 and 7.97 k per atom.

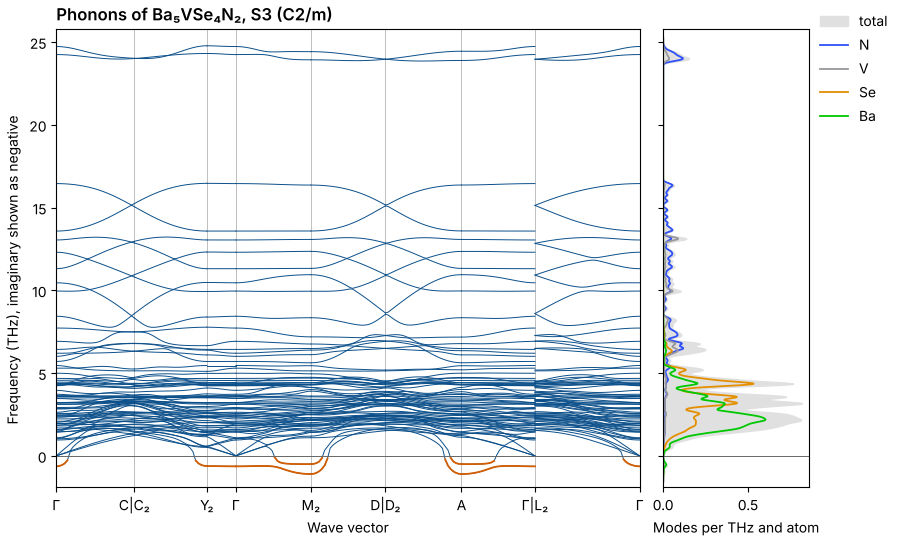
The phonon dispersion of S3, at +3.5 meV/atom, and its density of states by element, from finite displacements in a supercell of 768 atoms in the learned potential, with no splitting of longitudinal and transverse optical modes at Γ. Branches fall to 1.10i THz, and 0.3% of all modes lie below 0.3i THz, so it is dynamically unstable. The top tenth of the frequency range, which ends near 24.8 THz, is 76% N and 23% V by kinetic energy.

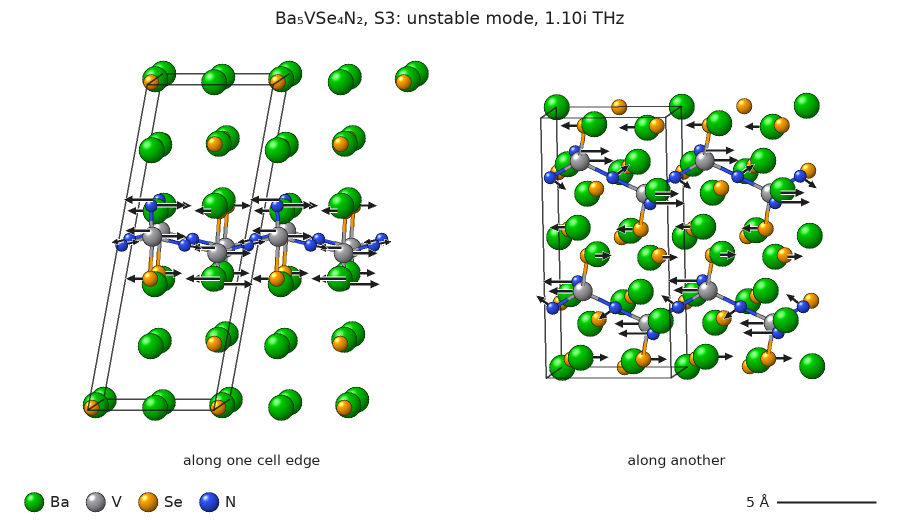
The softest mode of S3 among the wave vectors that the supercell holds, 1.10i THz at q = (0, 0.5, 0) in the primitive cell's axes, which is 35% Ba, 28% V, 23% Se and 14% N by kinetic energy. Moved along it and relaxed, the structure fell by 0.2 meV/atom. The arrows give the atoms' displacements, much enlarged and seen along two edges of the cell. Those under 15% of the largest are left out.
